# Fermi surface and conduction: Zn4Cu5Si2, polymorph F1

The bands are VASP's, in r²SCAN, with a Hubbard U where the polymorph has one.

Zn4Cu5Si2 is treated as an alloy, with no charges.

## Fermi surface and conduction of Zn4Cu5Si2 (F1)

The values are those of state F1-1, which stands for the polymorph.

The cell, in Å, is the one relaxed in r²SCAN+rVV10, with 22 atoms. Tensors are in its Cartesian frame.

```
    0.0000    -5.5854     0.0000
   -5.8369     0.0000    -0.0064
    0.0129     0.0000    -8.5463
```

The density was found in r²SCAN without spin polarisation or U, in VASP, with plane waves to 500 eV on a 6×6×4 mesh. The levels were then calculated on a 12×12×8 mesh, at 350 distinct points, and BoltzTraP2's Fourier series carried them to a 99×99×63 one. All that took 2071 s on 16 CPUs (AMD EPYC). These are the levels of the 8 bands that come nearest to the Fermi level, in eV from VASP's value of it, at the 120 points where one is nearest.

| k | Band 107 | Band 108 | Band 109 | Band 110 | Band 111 | Band 112 | Band 113 | Band 114 |
| --- | --- | --- | --- | --- | --- | --- | --- | --- |
| (0.333, 0.333, 0.125) | −1.043 | −0.951 | −0.275 | 0.001 | 0.127 | 0.345 | 0.741 | 1.229 |
| (0.083, 0.417, 0.125) | −1.572 | −1.443 | −1.313 | −0.946 | −0.533 | −0.330 | 0.002 | 0.969 |
| (0.25, −0.25, 0.125) | −1.557 | −1.493 | −0.797 | −0.691 | −0.393 | 0.002 | 0.548 | 1.133 |
| (0.333, 0.5, 0) | −0.611 | −0.369 | −0.162 | −0.003 | 0.280 | 0.607 | 0.958 | 1.140 |
| (0.083, 0.5, 0.125) | −1.658 | −1.566 | −1.143 | −0.722 | −0.717 | 0.004 | 0.130 | 0.441 |
| (0.25, −0.25, 0.375) | −1.442 | −1.318 | −1.102 | −0.956 | −0.617 | −0.004 | 0.877 | 1.251 |
| (0.333, 0.083, 0.125) | −1.715 | −1.385 | −1.258 | −1.008 | −0.584 | −0.399 | −0.005 | 1.469 |
| (0.25, 0, 0.375) | −2.115 | −2.013 | −1.897 | −1.174 | −0.005 | 0.588 | 0.818 | 0.969 |
| (0.083, 0, 0.125) | −2.193 | −2.070 | −1.186 | −0.768 | −0.698 | −0.006 | 0.838 | 0.956 |
| (0.5, 0.167, 0.125) | −1.360 | −1.290 | −0.737 | −0.677 | −0.024 | −0.006 | 0.846 | 1.023 |
| (0.25, 0.25, 0.375) | −1.489 | −1.261 | −1.084 | −0.984 | −0.635 | −0.006 | 0.876 | 1.332 |
| (0.167, −0.333, 0.375) | −1.714 | −1.447 | −1.074 | −1.003 | −0.802 | 0.007 | 1.257 | 1.392 |
| (0.25, 0.25, 0.125) | −1.529 | −1.391 | −0.843 | −0.674 | −0.455 | 0.009 | 0.551 | 1.164 |
| (0.417, 0.5, 0.375) | −0.695 | −0.475 | −0.009 | 0.293 | 1.196 | 1.287 | 1.345 | 1.479 |
| (0.333, 0.25, 0) | −1.197 | −1.013 | −0.832 | −0.213 | −0.097 | 0.011 | 0.707 | 1.242 |
| (0.333, −0.333, 0.125) | −1.103 | −0.968 | −0.121 | 0.011 | 0.110 | 0.332 | 0.764 | 1.269 |
| (0, 0.083, 0.125) | −2.231 | −2.185 | −1.177 | −0.788 | −0.640 | −0.012 | 0.908 | 0.984 |
| (0.5, −0.167, 0.25) | −1.564 | −1.511 | −0.667 | −0.548 | −0.012 | 0.402 | 1.051 | 1.383 |
| (0, 0.25, 0.375) | −2.071 | −1.955 | −1.852 | −1.669 | 0.012 | 0.830 | 0.920 | 1.185 |
| (0.5, 0.417, 0) | −0.295 | −0.105 | 0.015 | 0.290 | 0.338 | 0.349 | 1.035 | 1.201 |
| (0.417, −0.333, 0.125) | −0.870 | −0.711 | −0.015 | 0.139 | 0.264 | 0.409 | 1.152 | 1.292 |
| (0.333, 0.333, 0.25) | −1.394 | −1.055 | −0.396 | −0.186 | 0.016 | 0.231 | 0.971 | 1.100 |
| (0.5, 0.417, 0.5) | −0.769 | −0.594 | −0.017 | 0.203 | 1.280 | 1.329 | 1.670 | 1.767 |
| (0, −0.167, 0.125) | −2.189 | −1.966 | −1.153 | −1.015 | −0.909 | 0.018 | 0.531 | 0.785 |
| (0.25, −0.333, 0.25) | −1.405 | −1.353 | −0.713 | −0.492 | −0.172 | 0.018 | 1.002 | 1.110 |
| (0.25, 0.5, 0.25) | −1.166 | −0.785 | −0.686 | −0.472 | −0.019 | 0.509 | 0.925 | 1.057 |
| (0.167, 0.083, 0.5) | −2.264 | −1.889 | −1.831 | −1.565 | 0.019 | 0.549 | 0.958 | 1.007 |
| (0.417, 0.25, 0) | −0.955 | −0.860 | −0.647 | −0.304 | 0.020 | 0.174 | 0.685 | 1.456 |
| (0.333, −0.083, 0.125) | −1.700 | −1.450 | −1.262 | −1.013 | −0.577 | −0.373 | −0.020 | 1.466 |
| (0.417, 0.083, 0) | −1.467 | −1.289 | −1.206 | −1.118 | −0.586 | −0.483 | −0.024 | 1.493 |
| (0.417, 0.5, 0) | −0.236 | −0.205 | 0.025 | 0.054 | 0.204 | 0.460 | 0.980 | 1.228 |
| (0.333, 0.25, 0.125) | −1.329 | −1.139 | −0.549 | −0.321 | −0.159 | 0.025 | 0.741 | 1.232 |
| (0.333, −0.083, 0.25) | −1.693 | −1.593 | −1.272 | −1.040 | −0.401 | 0.025 | 0.461 | 1.296 |
| (0.417, 0.333, 0.25) | −1.155 | −0.822 | −0.486 | −0.026 | 0.178 | 0.862 | 1.193 | 1.507 |
| (0.167, 0, 0.125) | −1.868 | −1.653 | −1.169 | −1.052 | −1.004 | 0.027 | 0.374 | 0.924 |
| (0.5, −0.167, 0.125) | −1.357 | −1.283 | −0.813 | −0.565 | −0.173 | 0.028 | 0.875 | 1.061 |
| (0, 0.333, 0.25) | −1.804 | −1.767 | −1.721 | −1.119 | −0.650 | −0.031 | 0.528 | 1.429 |
| (0.333, 0.417, 0.25) | −1.093 | −0.807 | −0.566 | −0.031 | 0.350 | 0.571 | 1.111 | 1.220 |
| (0.083, 0.083, 0.125) | −2.165 | −2.032 | −1.214 | −1.045 | −0.495 | −0.034 | 0.525 | 1.200 |
| (0.333, −0.417, 0.25) | −1.124 | −0.765 | −0.529 | 0.034 | 0.419 | 0.494 | 1.199 | 1.310 |
| (0.167, 0.5, 0) | −1.185 | −1.077 | −0.863 | −0.328 | −0.108 | −0.035 | 0.129 | 0.345 |
| (0.333, 0.167, 0.375) | −1.767 | −1.319 | −1.177 | −0.912 | −0.398 | 0.035 | 1.093 | 1.397 |
| (0, 0.417, 0.5) | −1.611 | −1.536 | −1.179 | −0.522 | −0.285 | −0.036 | 0.362 | 1.243 |
| (0.167, 0.333, 0.375) | −1.675 | −1.445 | −1.115 | −0.974 | −0.874 | 0.037 | 1.247 | 1.401 |
| (0.333, 0.333, 0.375) | −1.414 | −0.960 | −0.748 | −0.409 | −0.266 | 0.038 | 0.987 | 1.755 |
| (0, 0.167, 0.125) | −2.177 | −2.030 | −1.192 | −0.965 | −0.930 | 0.039 | 0.546 | 0.833 |
| (0.25, 0.417, 0.125) | −1.274 | −0.731 | −0.371 | −0.200 | −0.039 | 0.343 | 0.647 | 1.136 |
| (0.5, 0.417, 0.125) | −0.515 | −0.426 | −0.039 | 0.346 | 0.538 | 0.917 | 1.198 | 1.530 |
| (0.417, 0.5, 0.5) | −0.683 | −0.436 | 0.040 | 0.286 | 1.129 | 1.238 | 1.360 | 1.494 |
| (0.167, 0, 0.375) | −2.201 | −1.969 | −1.825 | −1.580 | −0.041 | 0.519 | 0.814 | 1.066 |
| (0.5, 0, 0.375) | −1.256 | −1.149 | −0.901 | −0.889 | −0.041 | 0.180 | 1.129 | 1.160 |
| (0.25, −0.333, 0.125) | −1.421 | −1.091 | −0.524 | −0.237 | −0.165 | 0.042 | 0.690 | 1.140 |
| (0.5, 0, 0.25) | −1.509 | −1.428 | −1.253 | −1.188 | −0.043 | 0.149 | 1.097 | 1.200 |
| (0.25, 0.417, 0.375) | −1.443 | −1.261 | −0.889 | −0.642 | −0.401 | −0.043 | 1.278 | 1.431 |
| (0, −0.25, 0.125) | −1.944 | −1.565 | −1.404 | −1.220 | −0.965 | −0.109 | 0.044 | 0.866 |
| (0.083, 0.167, 0.5) | −2.108 | −2.044 | −1.753 | −1.617 | −0.044 | 0.798 | 0.875 | 1.067 |
| (0, 0.167, 0.375) | −2.126 | −2.099 | −1.839 | −1.670 | −0.045 | 0.759 | 0.840 | 0.973 |
| (0.333, −0.25, 0.125) | −1.359 | −1.241 | −0.503 | −0.295 | −0.177 | 0.046 | 0.721 | 1.328 |
| (0, −0.333, 0.25) | −1.927 | −1.829 | −1.630 | −1.012 | −0.681 | −0.046 | 0.586 | 1.143 |
| (0.083, −0.083, 0.125) | −2.128 | −2.038 | −1.188 | −1.071 | −0.499 | −0.047 | 0.516 | 1.128 |
| (0.25, −0.417, 0.375) | −1.470 | −1.223 | −0.804 | −0.686 | −0.400 | 0.047 | 1.177 | 1.426 |
| (0, 0.167, 0.5) | −2.065 | −2.023 | −2.017 | −1.911 | 0.047 | 0.681 | 0.865 | 1.112 |
| (0, 0.5, 0.125) | −1.867 | −1.459 | −1.431 | −1.083 | −0.822 | −0.048 | 0.049 | 0.385 |
| (0.333, 0.083, 0.25) | −1.782 | −1.564 | −1.265 | −0.983 | −0.410 | −0.048 | 0.573 | 1.233 |
| (0, 0.5, 0.5) | −1.299 | −1.258 | −0.864 | −0.838 | −0.399 | 0.049 | 0.464 | 0.816 |
| (0.083, 0.333, 0) | −1.687 | −1.389 | −1.334 | −0.943 | −0.774 | −0.705 | −0.050 | 0.965 |
| (0, −0.083, 0.125) | −2.238 | −2.150 | −1.197 | −0.760 | −0.628 | −0.050 | 0.893 | 0.952 |
| (0.167, −0.417, 0.125) | −1.580 | −0.989 | −0.883 | −0.647 | −0.201 | 0.051 | 0.469 | 0.838 |
| (0.417, −0.333, 0.25) | −1.139 | −0.789 | −0.431 | −0.051 | 0.200 | 0.897 | 1.296 | 1.380 |
| (0.333, 0.333, 0.5) | −1.290 | −1.238 | −0.815 | −0.460 | −0.381 | −0.051 | 0.992 | 1.841 |
| (0.167, 0.417, 0.25) | −1.681 | −1.207 | −1.029 | −0.823 | −0.146 | −0.055 | 0.798 | 1.170 |
| (0.5, 0.083, 0.5) | −1.226 | −1.109 | −0.932 | −0.924 | 0.056 | 0.240 | 1.218 | 1.294 |
| (0.167, 0.417, 0.125) | −1.554 | −1.034 | −0.863 | −0.604 | −0.260 | −0.057 | 0.372 | 1.075 |
| (0, 0.25, 0.125) | −1.855 | −1.677 | −1.416 | −1.253 | −0.905 | −0.148 | 0.058 | 1.002 |
| (0.083, 0.25, 0.5) | −1.983 | −1.855 | −1.670 | −1.622 | 0.060 | 0.553 | 1.043 | 1.212 |
| (0.25, −0.417, 0.125) | −1.336 | −0.703 | −0.363 | −0.081 | −0.061 | 0.327 | 0.773 | 1.024 |
| (0.333, 0.5, 0.125) | −0.783 | −0.389 | −0.302 | −0.064 | 0.592 | 0.712 | 0.956 | 1.056 |
| (0.5, −0.333, 0.125) | −0.698 | −0.256 | −0.228 | −0.065 | 0.356 | 0.623 | 1.257 | 1.279 |
| (0, 0, 0.25) | −2.443 | −2.253 | −1.040 | −0.948 | −0.708 | 0.065 | 0.933 | 1.127 |
| (0, −0.25, 0.375) | −2.080 | −2.023 | −1.744 | −1.619 | −0.065 | 0.802 | 0.914 | 1.099 |
| (0.167, −0.417, 0.25) | −1.672 | −1.148 | −1.039 | −0.854 | −0.097 | 0.066 | 0.733 | 1.149 |
| (0.333, 0, 0.5) | −1.962 | −1.698 | −1.405 | −0.484 | −0.066 | 0.464 | 0.603 | 0.929 |
| (0.25, 0.417, 0.5) | −1.352 | −1.237 | −1.100 | −0.876 | −0.481 | −0.067 | 1.300 | 1.453 |
| (0.333, −0.333, 0.375) | −1.408 | −0.952 | −0.677 | −0.418 | −0.282 | 0.071 | 1.004 | 1.747 |
| (0, −0.333, 0.125) | −1.805 | −1.559 | −1.486 | −1.183 | −0.817 | −0.429 | −0.072 | 0.894 |
| (0.333, −0.333, 0.25) | −1.383 | −1.028 | −0.259 | −0.214 | −0.074 | 0.288 | 1.049 | 1.119 |
| (0, 0.333, 0.5) | −2.032 | −2.003 | −1.586 | −1.009 | −0.078 | 0.526 | 0.599 | 1.362 |
| (0.5, 0.333, 0) | −0.537 | −0.333 | −0.302 | −0.079 | 0.389 | 0.415 | 1.149 | 1.327 |
| (0.5, −0.083, 0.375) | −1.536 | −1.396 | −0.785 | −0.733 | −0.081 | 0.309 | 1.119 | 1.272 |
| (0.5, 0.333, 0.125) | −0.454 | −0.402 | −0.226 | −0.083 | 0.328 | 0.601 | 1.131 | 1.363 |
| (0.25, 0.167, 0.5) | −1.848 | −1.522 | −1.422 | −1.090 | −0.209 | 0.083 | 0.994 | 1.130 |
| (0.417, 0, 0) | −1.811 | −1.395 | −1.272 | −1.220 | −0.761 | −0.543 | −0.084 | 1.493 |
| (0.167, 0.25, 0.5) | −1.694 | −1.602 | −1.461 | −1.193 | −0.255 | 0.084 | 0.903 | 1.408 |
| (0.25, 0.417, 0) | −1.059 | −0.687 | −0.480 | −0.150 | 0.085 | 0.237 | 0.719 | 1.023 |
| (0.25, 0.333, 0.125) | −1.355 | −1.073 | −0.524 | −0.372 | −0.217 | 0.086 | 0.655 | 1.339 |
| (0.25, 0.333, 0.25) | −1.431 | −1.334 | −0.709 | −0.649 | −0.173 | 0.087 | 0.918 | 1.065 |
| (0.083, −0.333, 0.25) | −1.752 | −1.593 | −1.344 | −1.073 | −0.791 | 0.087 | 0.732 | 1.165 |
| (0.417, 0.25, 0.125) | −1.190 | −0.757 | −0.424 | −0.285 | −0.089 | 0.340 | 0.804 | 1.319 |
| (0.417, 0.417, 0) | −0.420 | −0.305 | −0.091 | 0.234 | 0.318 | 0.508 | 1.053 | 1.334 |
| (0.25, −0.167, 0.25) | −1.799 | −1.467 | −1.161 | −0.985 | −0.679 | 0.091 | 0.626 | 1.130 |
| (0.167, −0.417, 0.375) | −1.384 | −1.338 | −1.316 | −1.014 | −0.392 | −0.091 | 0.901 | 1.451 |
| (0, −0.417, 0.125) | −1.859 | −1.573 | −1.328 | −1.183 | −0.849 | −0.272 | 0.092 | 0.639 |
| (0.5, −0.417, 0.125) | −0.785 | −0.312 | 0.092 | 0.286 | 0.603 | 0.904 | 1.286 | 1.436 |
| (0.167, −0.167, 0.25) | −2.017 | −1.696 | −1.528 | −0.773 | −0.646 | 0.092 | 0.426 | 0.956 |
| (0.25, −0.25, 0.25) | −1.560 | −1.527 | −1.049 | −0.882 | −0.284 | 0.093 | 0.698 | 1.175 |
| (0.333, −0.167, 0.375) | −1.674 | −1.359 | −1.170 | −0.985 | −0.361 | 0.093 | 0.913 | 1.475 |
| (0.5, −0.417, 0.375) | −0.843 | −0.600 | 0.094 | 0.185 | 1.140 | 1.500 | 1.600 | 1.824 |
| (0.5, 0.083, 0.25) | −1.691 | −1.687 | −1.019 | −0.876 | 0.096 | 0.120 | 1.106 | 1.282 |
| (0.333, 0.25, 0.25) | −1.589 | −1.380 | −0.795 | −0.431 | −0.118 | 0.096 | 0.887 | 1.239 |
| (0.5, 0.417, 0.25) | −0.742 | −0.737 | −0.096 | 0.384 | 1.069 | 1.171 | 1.598 | 1.804 |
| (0.5, 0.417, 0.375) | −0.742 | −0.657 | −0.096 | 0.303 | 1.149 | 1.385 | 1.702 | 1.784 |
| (0, 0.417, 0.125) | −1.728 | −1.651 | −1.323 | −1.046 | −0.829 | −0.431 | −0.100 | 0.927 |
| (0.25, 0.167, 0.25) | −1.860 | −1.459 | −1.083 | −1.030 | −0.678 | 0.100 | 0.703 | 1.073 |
| (0.167, −0.25, 0.25) | −1.849 | −1.503 | −1.268 | −1.030 | −0.597 | 0.102 | 0.649 | 1.071 |
| (0.333, −0.25, 0.25) | −1.577 | −1.384 | −0.785 | −0.461 | −0.103 | 0.144 | 0.875 | 1.198 |
| (0.333, 0.167, 0.25) | −1.576 | −1.380 | −1.135 | −0.955 | −0.280 | 0.104 | 0.777 | 1.210 |
| (0.083, 0.333, 0.5) | −1.975 | −1.755 | −1.654 | −1.016 | −0.213 | 0.104 | 0.978 | 1.604 |
| (0.5, 0.5, 0) | −0.140 | 0.105 | 0.113 | 0.166 | 0.181 | 0.337 | 0.986 | 1.126 |
| (0.5, −0.083, 0.125) | −1.669 | −1.553 | −1.176 | −1.070 | −0.324 | −0.107 | 0.817 | 0.852 |
| (0.417, 0.5, 0.25) | −0.722 | −0.542 | −0.109 | 0.288 | 1.174 | 1.323 | 1.357 | 1.476 |

For the density VASP printed:

```
       N       E                     dE             d eps       ncg     rms          rms(c)
DAV:   1    -0.217014748711E+03   -0.21701E+03   -0.10227E+01 23280   0.289E+01    0.131E+01
DAV:   2    -0.216449400906E+03    0.56535E+00   -0.12130E+01 21248   0.406E+01    0.896E+00
DAV:   3    -0.215896264425E+03    0.55314E+00   -0.26240E+00 23312   0.233E+01    0.203E+00
DAV:   4    -0.215905181680E+03   -0.89173E-02   -0.21420E-01 23688   0.720E+00    0.163E+00
DAV:   5    -0.215906709142E+03   -0.15275E-02   -0.38921E-02 23688   0.368E+00    0.972E-01
DAV:   6    -0.215906581892E+03    0.12725E-03   -0.16628E-02 20448   0.200E+00    0.337E-01
DAV:   7    -0.215906244069E+03    0.33782E-03   -0.77075E-03 25496   0.146E+00    0.106E-01
DAV:   8    -0.215906328352E+03   -0.84283E-04   -0.98745E-04 23840   0.313E-01    0.114E-01
DAV:   9    -0.215906329744E+03   -0.13923E-05   -0.44210E-05  9472   0.142E-01    0.970E-02
DAV:  10    -0.215906344414E+03   -0.14669E-04   -0.43934E-05  9432   0.159E-01    0.392E-02
DAV:  11    -0.215906362807E+03   -0.18394E-04   -0.13686E-04 11704   0.119E-01    0.452E-02
DAV:  12    -0.215906367154E+03   -0.43470E-05   -0.31389E-05  9336   0.658E-02
   1 F= -.21590637E+03 E0= -.21589858E+03  d E =-.155655E-01
```

### The Fermi surface

Counting the electrons on the fine mesh at 300 K puts the Fermi level −21 meV from VASP's. The sheets are:

| Band | Share of the zone filled | States per eV and cell | Speed (10⁶ m/s) | Width (eV) |
| --- | --- | --- | --- | --- |
| 109 | 0.978 | 0.270 | 0.66 | 2.45 |
| 110 | 0.893 | 0.536 | 0.74 | 2.52 |
| 111 | 0.767 | 1.02 | 0.82 | 2.42 |
| 112 | 0.323 | 1.68 | 0.87 | 2.22 |
| 113 | 0.040 | 0.263 | 1.1 | 2.28 |

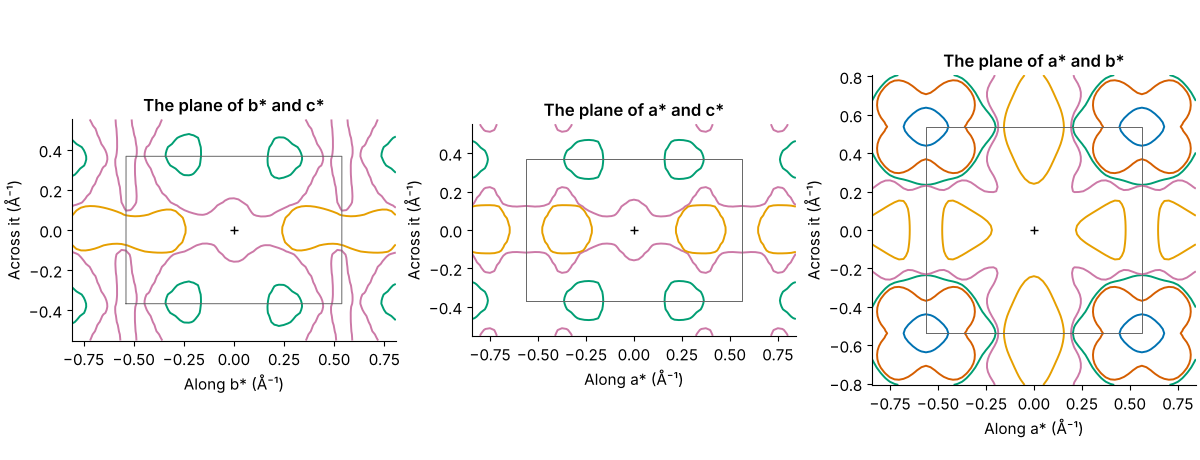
The Fermi surface of Zn4Cu5Si2 (F1), cut by three planes through Γ, which the cross marks. The grey outline is one cell of the reciprocal lattice, whose a*, b* and c* lie along the Cartesian directions (0.00, −1.00, 0.00), (−1.00, 0.00, 0.00) and (0.00, 0.00, −1.00). Colours tell the bands apart.

### Conduction

With one time τ between collisions, σ/τ = e² ∑ vv (−∂f/∂E) over a unit volume. At 300 K, in 10¹⁹ S/(m s), it is:

```
   53.900     0.000     0.603
    0.000    60.370     0.000
    0.603     0.000    41.500
```

Each principal value gives a plasma energy ħ√(σ/τε₀). With one free path λ instead, σ/λ is the same sum with each term over its speed. In 10¹⁴ S/m² it is:

```
    6.029     0.000     0.051
    0.000     6.348     0.000
    0.051     0.000     4.771
```

5 bands cross the Fermi level, with 0.17 states per eV and atom and a root mean square speed of 0.85×10⁶ m/s. The unscreened plasma energies along the principal axes are 4.5, 5.1 and 5.4 eV. The product of the resistivity and the free path is 17×10⁻¹⁶ Ω m², the inverse of the mean σ/λ, which is for grains side by side.

| T (K) | Fermi level (meV) | States per eV and atom | σ/τ (S/(m s)) | σ/τ on the coarser mesh | S (μV/K) | S on the coarser mesh |
| --- | --- | --- | --- | --- | --- | --- |
| 300 | −21 | 0.172 | 5.19×10²⁰ | 3.75×10²⁰ | +1.0 | +2.0 |
| 600 | −18 | 0.175 | 5.14×10²⁰ | 3.72×10²⁰ | +2.8 | +3.8 |
| 900 | −14 | 0.177 | 5.08×10²⁰ | 3.67×10²⁰ | +5.0 | +5.0 |

### Limits

Two bands touch within 0.1 eV of the Fermi level. The Fourier series rounds that crossing, which tends to make the density of states too high and the speeds too low. A mesh twice as coarse, on the same density, changes the mean σ/τ by 28%, and a Fourier series smooths the places where bands cross. Spin–orbit coupling is left out. The time between collisions wasn't calculated, since that needs the coupling to phonons, so no resistivity is predicted. One time for all carriers often gives a metal's Seebeck coefficient the wrong sign.
